# The orderings of Fe5Ni4O2F14 on framework F1

The nominal charges in Fe5Ni4O2F14 are Fe +2, Ni +2, O -2 and F -1. This lists ways in which its elements can be arranged on one framework, each relaxed, atoms and cell together. These energies come from a learned interatomic potential, not from DFT, and are for static structures at zero pressure.

Framework F1 was taken from state S1. In its cell of 50 atoms, O and F share sites and Fe and Ni share sites, which gives 1573537680 arrangements. With the shared sites taken as alike it has space group C2/m, and 4 symmetry operations map the cell on itself. 3592 distinct ones were relaxed. A lattice cluster expansion proposed most of them, by importance sampling, but every energy is the potential's own. In 370 the atoms left the framework as they relaxed.

The mean cell, in Å and degrees: a 5.805, b 5.788, c 18.850, α 89.6, β 96.5, γ 113.8
Every site is shared.
The shared sites:
1 0.717 0.954 0.294
2 0.756 0.995 0.489
3 0.586 0.699 0.648
4 0.697 0.731 0.880
5 0.305 0.264 0.118
6 0.356 0.787 0.238
7 0.409 0.296 0.355
8 0.266 0.013 0.509
9 0.646 0.219 0.763
10 0.256 0.752 0.001
11 0.483 0.617 0.171
12 0.579 0.187 0.440
13 0.765 0.052 0.688
14 0.876 0.082 0.928
15 0.613 0.910 0.049
16 0.235 0.951 0.313
17 0.428 0.357 0.570
18 0.281 0.048 0.707
19 0.519 0.385 0.830
20 0.125 0.912 0.070
21 0.487 0.125 0.191
22 0.579 0.645 0.429
23 0.423 0.818 0.563
24 0.512 0.878 0.809
25 0.382 0.085 0.950
26 0.221 0.452 0.293
27 0.243 0.498 0.489
28 0.094 0.205 0.648
29 0.200 0.231 0.880
30 0.803 0.768 0.117
31 0.852 0.284 0.239
32 0.907 0.803 0.354
33 0.739 0.500 0.509
34 0.142 0.714 0.762
35 0.751 0.245 0.000
36 0.981 0.120 0.171
37 0.059 0.673 0.440
38 0.267 0.553 0.689
39 0.376 0.586 0.929
40 0.120 0.415 0.049
41 0.730 0.451 0.312
42 0.898 0.834 0.577
43 0.781 0.547 0.707
44 0.016 0.883 0.829
45 0.629 0.414 0.070
46 0.986 0.625 0.192
47 0.090 0.154 0.425
48 0.934 0.319 0.558
49 0.013 0.376 0.810
50 0.890 0.589 0.950

Each line gives the elements on the shared sites in that order, the space group before relaxing if it isn't P1, the number of arrangements that symmetry makes the same as this one, the relaxed volume in Å³/atom, and the energy in meV per atom above the lowest state of Fe5Ni4O2F14 that the search found. These are the 100 lowest of the 3592, in no order.

F Ni Ni Fe Ni Ni Fe Ni Ni Fe F F F F F F O F F F F O F F F F Ni Fe Fe Fe Fe Fe Ni Fe Fe F F F F F F O F F F F O F F F, ×4, 11.39, +1.7
F Ni Ni Fe Ni Fe Fe Ni Fe Fe F F F F F F O F F F F O F F F F Ni Ni Fe Ni Fe Fe Ni Fe Fe F F F F F F O F F F F O F F F, Cm, ×2, 11.40, +1.8
F Ni Ni Ni Fe Fe Fe Ni Fe Fe F F F F F F O F F F F O F F F F Ni Ni Fe Fe Fe Fe Ni Ni Fe F F F F F F O F F F F O F F F, ×4, 11.40, +1.1
F Ni Fe Fe Fe Ni Ni Ni Fe Fe F F F F F F O F F F F O F F F F Ni Fe Ni Fe Fe Ni Ni Fe Fe F F F F F F O F F F F O F F F, ×4, 11.40, +1.2
F Ni Fe Fe Ni Fe Fe Ni Fe Fe F F F F F F O F F F F O F F F F Ni Fe Fe Fe Ni Ni Ni Ni Fe F F F F F F O F F F F O F F F, ×4, 11.40, +1.7
F Ni Fe Fe Fe Fe Ni Ni Fe Fe F F F F F F O F F F F O F F F F Ni Ni Fe Ni Ni Fe Ni Fe Fe F F F F F F O F F F F O F F F, ×4, 11.39, +1.8
F Ni Ni Ni Fe Fe Fe Ni Fe Fe F F F F F F O F F F F O F F F F Ni Ni Fe Ni Fe Fe Ni Fe Fe F F F F F F O F F F F O F F F, ×4, 11.40, +1.4
F Ni Fe Fe Ni Ni Ni Ni Ni Fe F F F F F F O F F F F O F F F F Ni Fe Fe Fe Fe Fe Ni Fe Fe F F F F F F O F F F F O F F F, ×4, 11.40, +1.7
F Ni Ni Fe Fe Fe Fe Ni Ni Fe F F F F F F O F F F F O F F F F Ni Fe Fe Fe Ni Fe Ni Fe Ni F F F F F F O F F F F O F F F, ×4, 11.40, +1.8
F Ni Ni Fe Fe Fe Ni Ni Fe Fe F F F F F F O F F F F O F F F F Ni Ni Fe Fe Fe Ni Ni Fe Fe F F F F F F O F F F F O F F F, C2/m, ×1, 11.39, 0.0
F Ni Ni Fe Fe Ni Fe Ni Fe Fe F F F F F F O F F F F O F F F F Ni Fe Ni Fe Fe Ni Ni Fe Fe F F F F F F O F F F F O F F F, ×4, 11.39, +1.8
F Ni Ni Fe Fe Fe Ni Ni Ni Fe F F F F F F O F F F F O F F F F Ni Fe Fe Fe Fe Ni Ni Fe Fe F F F F F F O F F F F O F F F, ×4, 11.39, +0.8
F Ni Ni Ni Fe Fe Fe Ni Fe Fe F F F F F F O F F F F O F F F F Ni Ni Fe Fe Fe Fe Ni Fe Ni F F F F F F O F F F F O F F F, ×4, 11.40, +1.4
F Ni Ni Fe Fe Ni Ni Ni Fe Fe F F F F F F O F F F F O F F F F Ni Fe Fe Fe Fe Ni Ni Fe Fe F F F F F F O F F F F O F F F, ×4, 11.39, +0.9
F Ni Ni Fe Fe Fe Fe Ni Fe Fe F F F F F F O F F F F O F F F F Ni Ni Ni Fe Fe Ni Ni Fe Fe F F F F F F O F F F F O F F F, ×4, 11.39, +1.1
F Ni Fe Fe Ni Ni Fe Ni Ni Fe F F F F F F O F F F F O F F F F Ni Fe Ni Fe Fe Fe Ni Fe Fe F F F F F F O F F F F O F F F, ×4, 11.41, +1.7
F Ni Fe Ni Fe Fe Ni Ni Fe Fe F F F F F F O F F F F O F F F F Ni Fe Fe Fe Fe Fe Ni Ni Ni F F F F F F O F F F F O F F F, ×4, 11.40, +1.8
F Ni Ni Fe Fe Fe Fe Ni Fe Fe F F F F F F O F F F F O F F F F Ni Ni Fe Fe Ni Fe Ni Fe Ni F F F F F F O F F F F O F F F, ×4, 11.40, +1.1
F Ni Fe Fe Fe Fe Ni Ni Fe Ni F F F F F F O F F F F O F F F F Ni Fe Fe Fe Ni Ni Ni Fe Fe F F F F F F O F F F F O F F F, ×4, 11.40, +1.1
F Ni Ni Ni Fe Ni Fe Ni Fe Fe F F F F F F O F F F F O F F F F Ni Fe Fe Fe Fe Fe Ni Ni Fe F F F F F F O F F F F O F F F, ×4, 11.40, +1.7
F Ni Fe Fe Fe Fe Ni Ni Fe Fe F F F F F F O F F F F O F F F F Ni Ni Ni Fe Fe Ni Ni Fe Fe F F F F F F O F F F F O F F F, ×4, 11.39, +1.1
F Ni Fe Fe Fe Ni Fe Ni Ni Ni F F F F F F O F F F F O F F F F Ni Ni Fe Fe Fe Fe Ni Fe Fe F F F F F F O F F F F O F F F, ×4, 11.40, +1.7
F Ni Fe Fe Fe Ni Fe Ni Ni Ni F F F F F F O F F F F O F F F F Ni Fe Fe Ni Fe Fe Ni Fe Fe F F F F F F O F F F F O F F F, ×4, 11.41, +1.7
F Ni Fe Ni Fe Fe Ni Ni Fe Ni F F F F F F O F F F F O F F F F Ni Fe Fe Fe Fe Ni Ni Fe Fe F F F F F F O F F F F O F F F, ×4, 11.40, +1.3
F Ni Fe Ni Fe Fe Fe Ni Ni Fe F F F F F F O F F F F O F F F F Ni Fe Fe Fe Ni Fe Ni Fe Ni F F F F F F O F F F F O F F F, ×4, 11.41, +1.7
F Ni Fe Fe Fe Fe Fe Ni Ni Ni F F F F F F O F F F F O F F F F Ni Ni Fe Fe Fe Ni Ni Fe Fe F F F F F F O F F F F O F F F, ×4, 11.39, +1.8
F Ni Fe Fe Ni Fe Fe Ni Fe Fe F F F F F F O F F F F O F F F F Ni Ni Fe Fe Ni Fe Ni Ni Fe F F F F F F O F F F F O F F F, ×4, 11.39, +1.7
F Ni Fe Fe Fe Fe Ni Ni Ni Fe F F F F F F O F F F F O F F F F Ni Ni Ni Fe Fe Fe Ni Fe Fe F F F F F F O F F F F O F F F, ×4, 11.39, +1.8
F Ni Ni Fe Ni Fe Fe Ni Fe Fe F F F F F F O F F F F O F F F F Ni Ni Fe Fe Fe Ni Ni Fe Fe F F F F F F O F F F F O F F F, ×4, 11.39, +1.1
F Ni Fe Fe Fe Ni Fe Ni Fe Fe F F F F F F O F F F F O F F F F Ni Ni Fe Fe Fe Fe Ni Ni Ni F F F F F F O F F F F O F F F, ×4, 11.40, +1.7
F Ni Fe Ni Ni Ni Fe Ni Ni Fe F F F F F F O F F F F O F F F F Ni Fe Fe Fe Fe Fe Ni Fe Fe F F F F F F O F F F F O F F F, P-1, ×2, 11.41, +1.7
F Ni Fe Fe Ni Fe Fe Ni Ni Fe F F F F F F O F F F F O F F F F Ni Fe Fe Fe Ni Fe Ni Fe Ni F F F F F F O F F F F O F F F, ×4, 11.41, +1.7
F Ni Fe Fe Ni Fe Ni Ni Fe Fe F F F F F F O F F F F O F F F F Ni Ni Fe Fe Fe Ni Ni Fe Fe F F F F F F O F F F F O F F F, ×4, 11.39, +1.1
F Ni Ni Fe Fe Ni Ni Ni Fe Fe F F F F F F O F F F F O F F F F Ni Fe Fe Fe Fe Fe Ni Fe Ni F F F F F F O F F F F O F F F, ×4, 11.39, +1.8
F Ni Fe Ni Ni Ni Fe Ni Fe Fe F F F F F F O F F F F O F F F F Ni Fe Fe Fe Fe Fe Ni Fe Ni F F F F F F O F F F F O F F F, ×4, 11.41, +1.8
F Ni Fe Fe Ni Fe Ni Ni Fe Fe F F F F F F O F F F F O F F F F Ni Fe Fe Ni Fe Ni Ni Fe Fe F F F F F F O F F F F O F F F, Cm, ×2, 11.40, +1.8
F Ni Fe Fe Fe Fe Ni Ni Fe Fe F F F F F F O F F F F O F F F F Ni Ni Ni Fe Fe Fe Ni Ni Fe F F F F F F O F F F F O F F F, ×4, 11.39, +1.8
F Ni Ni Fe Fe Fe Ni Ni Fe Fe F F F F F F O F F F F O F F F F Ni Ni Fe Fe Fe Fe Ni Fe Ni F F F F F F O F F F F O F F F, ×4, 11.39, +1.1
F Ni Fe Ni Fe Fe Fe Ni Fe Fe F F F F F F O F F F F O F F F F Ni Fe Fe Fe Ni Fe Ni Ni Ni F F F F F F O F F F F O F F F, ×4, 11.41, +1.7
F Ni Ni Ni Fe Fe Fe Ni Fe Ni F F F F F F O F F F F O F F F F Ni Ni Fe Fe Fe Fe Ni Fe Fe F F F F F F O F F F F O F F F, ×4, 11.40, +1.4
F Ni Ni Fe Fe Fe Fe Ni Fe Ni F F F F F F O F F F F O F F F F Ni Ni Fe Fe Ni Fe Ni Fe Fe F F F F F F O F F F F O F F F, ×4, 11.40, +1.1
F Ni Ni Fe Fe Fe Fe Ni Fe Fe F F F F F F O F F F F O F F F F Ni Ni Ni Ni Fe Fe Ni Fe Fe F F F F F F O F F F F O F F F, ×4, 11.40, +1.4
F Ni Ni Fe Ni Fe Fe Ni Fe Ni F F F F F F O F F F F O F F F F Ni Ni Fe Fe Fe Fe Ni Fe Fe F F F F F F O F F F F O F F F, ×4, 11.40, +1.3
F Ni Fe Ni Fe Fe Fe Ni Ni Fe F F F F F F O F F F F O F F F F Ni Fe Fe Ni Ni Fe Ni Fe Fe F F F F F F O F F F F O F F F, P-1, ×2, 11.41, +1.7
F Ni Fe Ni Fe Fe Ni Ni Ni Fe F F F F F F O F F F F O F F F F Ni Fe Fe Fe Fe Ni Ni Fe Fe F F F F F F O F F F F O F F F, ×4, 11.40, +1.0
F Ni Ni Fe Fe Fe Fe Ni Fe Fe F F F F F F O F F F F O F F F F Ni Ni Ni Fe Fe Fe Ni Ni Fe F F F F F F O F F F F O F F F, ×4, 11.40, +1.1
F Ni Ni Fe Fe Fe Fe Ni Fe Ni F F F F F F O F F F F O F F F F Ni Fe Fe Fe Ni Fe Ni Ni Fe F F F F F F O F F F F O F F F, ×4, 11.40, +1.7
F Ni Fe Fe Fe Fe Ni Ni Fe Ni F F F F F F O F F F F O F F F F Ni Ni Fe Fe Ni Fe Ni Fe Fe F F F F F F O F F F F O F F F, ×4, 11.39, +1.8
F Ni Fe Ni Ni Fe Fe Ni Fe Fe F F F F F F O F F F F O F F F F Ni Fe Fe Fe Fe Fe Ni Ni Ni F F F F F F O F F F F O F F F, ×4, 11.41, +1.9
F Ni Fe Fe Fe Ni Ni Ni Ni Ni F F F F F F O F F F F O F F F F Ni Fe Fe Fe Fe Fe Ni Fe Fe F F F F F F O F F F F O F F F, ×4, 11.40, +1.8
F Ni Fe Fe Ni Ni Fe Ni Fe Fe F F F F F F O F F F F O F F F F Ni Ni Fe Fe Fe Fe Ni Ni Fe F F F F F F O F F F F O F F F, ×4, 11.40, +1.7
F Ni Fe Fe Fe Fe Fe Ni Ni Fe F F F F F F O F F F F O F F F F Ni Ni Fe Ni Ni Fe Ni Fe Fe F F F F F F O F F F F O F F F, ×4, 11.40, +1.7
F Ni Fe Fe Fe Fe Ni Ni Ni Fe F F F F F F O F F F F O F F F F Ni Fe Fe Ni Fe Ni Ni Fe Fe F F F F F F O F F F F O F F F, ×4, 11.40, +1.1
F Ni Fe Fe Fe Fe Ni Ni Fe Fe F F F F F F O F F F F O F F F F Ni Ni Ni Fe Ni Fe Ni Fe Fe F F F F F F O F F F F O F F F, ×4, 11.39, +1.8
F Ni Fe Fe Fe Ni Ni Ni Fe Fe F F F F F F O F F F F O F F F F Ni Ni Fe Fe Fe Ni Ni Fe Fe F F F F F F O F F F F O F F F, ×4, 11.39, +0.9
F Ni Ni Fe Ni Fe Ni Ni Ni Fe F F F F F F O F F F F O F F F F Ni Fe Fe Fe Fe Fe Ni Fe Fe F F F F F F O F F F F O F F F, ×4, 11.39, +1.8
F Ni Ni Fe Fe Ni Fe Ni Fe Fe F F F F F F O F F F F O F F F F Ni Fe Fe Fe Fe Ni Ni Ni Fe F F F F F F O F F F F O F F F, P-1, ×2, 11.39, +1.5
F Ni Fe Ni Ni Fe Fe Ni Ni Fe F F F F F F O F F F F O F F F F Ni Fe Fe Fe Ni Fe Ni Fe Fe F F F F F F O F F F F O F F F, ×4, 11.41, +1.7
F Ni Fe Ni Fe Ni Fe Ni Fe Fe F F F F F F O F F F F O F F F F Ni Ni Fe Fe Fe Fe Ni Ni Fe F F F F F F O F F F F O F F F, ×4, 11.39, +1.7
F Ni Fe Fe Fe Fe Fe Ni Fe Fe F F F F F F O F F F F O F F F F Ni Ni Fe Fe Ni Fe Ni Ni Ni F F F F F F O F F F F O F F F, ×4, 11.40, +1.7
F Ni Fe Fe Fe Ni Ni Ni Fe Fe F F F F F F O F F F F O F F F F Ni Fe Fe Fe Fe Ni Ni Ni Fe F F F F F F O F F F F O F F F, ×4, 11.39, +0.8
F Ni Ni Ni Fe Fe Ni Ni Ni Fe F F F F F F O F F F F O F F F F Ni Fe Fe Fe Fe Fe Ni Fe Fe F F F F F F O F F F F O F F F, ×4, 11.39, +1.8
F Ni Fe Fe Fe Fe Ni Ni Fe Fe F F F F F F O F F F F O F F F F Ni Fe Ni Fe Ni Fe Ni Ni Fe F F F F F F O F F F F O F F F, ×4, 11.40, +1.7
F Ni Fe Ni Fe Ni Fe Ni Fe Fe F F F F F F O F F F F O F F F F Ni Fe Fe Fe Fe Fe Ni Ni Ni F F F F F F O F F F F O F F F, ×4, 11.41, +1.7
F Ni Fe Fe Fe Fe Ni Ni Fe Fe F F F F F F O F F F F O F F F F Ni Fe Fe Ni Fe Ni Ni Ni Fe F F F F F F O F F F F O F F F, ×4, 11.40, +1.1
F Ni Fe Fe Fe Fe Fe Ni Fe Fe F F F F F F O F F F F O F F F F Ni Fe Ni Fe Fe Ni Ni Ni Ni F F F F F F O F F F F O F F F, ×4, 11.39, +1.9
F Ni Ni Fe Fe Fe Ni Ni Fe Fe F F F F F F O F F F F O F F F F Ni Ni Fe Fe Ni Fe Ni Fe Fe F F F F F F O F F F F O F F F, ×4, 11.39, +0.8
F Ni Fe Ni Fe Ni Fe Ni Ni Fe F F F F F F O F F F F O F F F F Ni Ni Fe Fe Fe Fe Ni Fe Fe F F F F F F O F F F F O F F F, ×4, 11.40, +1.7
F Ni Fe Fe Fe Fe Fe Ni Ni Fe F F F F F F O F F F F O F F F F Ni Ni Fe Fe Ni Fe Ni Fe Ni F F F F F F O F F F F O F F F, ×4, 11.40, +1.8
F Ni Ni Fe Fe Fe Ni Ni Fe Fe F F F F F F O F F F F O F F F F Ni Fe Fe Fe Ni Fe Ni Ni Fe F F F F F F O F F F F O F F F, P-1, ×2, 11.39, +1.6
F Ni Fe Fe Ni Ni Fe Ni Fe Fe F F F F F F O F F F F O F F F F Ni Fe Fe Fe Fe Fe Ni Ni Ni F F F F F F O F F F F O F F F, ×4, 11.41, +1.6
F Ni Fe Ni Fe Fe Fe Ni Ni Ni F F F F F F O F F F F O F F F F Ni Fe Fe Fe Fe Ni Ni Fe Fe F F F F F F O F F F F O F F F, ×4, 11.40, +1.8
F Ni Fe Fe Fe Ni Fe Ni Fe Fe F F F F F F O F F F F O F F F F Ni Ni Ni Fe Fe Ni Ni Fe Fe F F F F F F O F F F F O F F F, ×4, 11.39, +1.8
F Ni Ni Ni Fe Fe Ni Ni Fe Fe F F F F F F O F F F F O F F F F Ni Fe Fe Fe Fe Fe Ni Ni Fe F F F F F F O F F F F O F F F, ×4, 11.39, +1.8
F Ni Ni Fe Fe Fe Fe Ni Ni Fe F F F F F F O F F F F O F F F F Ni Ni Fe Fe Fe Fe Ni Ni Fe F F F F F F O F F F F O F F F, Cm, ×2, 11.40, +1.2
F Ni Ni Fe Fe Fe Fe Ni Fe Ni F F F F F F O F F F F O F F F F Ni Fe Fe Fe Fe Ni Ni Ni Fe F F F F F F O F F F F O F F F, ×4, 11.39, +1.8
F Ni Ni Fe Ni Fe Fe Ni Ni Fe F F F F F F O F F F F O F F F F Ni Fe Fe Fe Ni Fe Ni Fe Fe F F F F F F O F F F F O F F F, ×4, 11.40, +1.7
F Ni Ni Fe Fe Fe Ni Ni Fe Fe F F F F F F O F F F F O F F F F Ni Fe Ni Fe Fe Fe Ni Ni Fe F F F F F F O F F F F O F F F, ×4, 11.39, +1.8
F Ni Fe Fe Fe Fe Fe Ni Fe Fe F F F F F F O F F F F O F F F F Ni Ni Fe Fe Ni Ni Ni Fe Ni F F F F F F O F F F F O F F F, ×4, 11.39, +1.9
F Ni Fe Fe Fe Fe Fe Ni Ni Fe F F F F F F O F F F F O F F F F Ni Ni Fe Fe Ni Ni Ni Fe Fe F F F F F F O F F F F O F F F, ×4, 11.39, +1.6
F Ni Fe Fe Fe Ni Fe Ni Ni Fe F F F F F F O F F F F O F F F F Ni Fe Ni Ni Fe Fe Ni Fe Fe F F F F F F O F F F F O F F F, P-1, ×2, 11.41, +1.7
F Ni Fe Fe Ni Ni Fe Ni Fe Fe F F F F F F O F F F F O F F F F Ni Fe Fe Fe Fe Ni Ni Ni Fe F F F F F F O F F F F O F F F, ×4, 11.40, +1.7
F Ni Fe Fe Fe Fe Fe Ni Ni Fe F F F F F F O F F F F O F F F F Ni Fe Fe Ni Ni Ni Ni Fe Fe F F F F F F O F F F F O F F F, ×4, 11.40, +1.7
F Ni Fe Fe Fe Ni Ni Ni Fe Fe F F F F F F O F F F F O F F F F Ni Ni Fe Ni Fe Fe Ni Fe Fe F F F F F F O F F F F O F F F, ×4, 11.39, +1.8
F Ni Fe Fe Fe Fe Ni Ni Fe Ni F F F F F F O F F F F O F F F F Ni Ni Fe Fe Fe Ni Ni Fe Fe F F F F F F O F F F F O F F F, ×4, 11.39, +1.1
F Ni Fe Fe Fe Ni Fe Ni Ni Fe F F F F F F O F F F F O F F F F Ni Ni Ni Fe Fe Fe Ni Fe Fe F F F F F F O F F F F O F F F, ×4, 11.40, +1.7
F Ni Fe Fe Fe Fe Fe Ni Fe Ni F F F F F F O F F F F O F F F F Ni Fe Fe Ni Ni Fe Ni Ni Fe F F F F F F O F F F F O F F F, ×4, 11.41, +1.6
F Ni Fe Fe Ni Ni Fe Ni Ni Ni F F F F F F O F F F F O F F F F Ni Fe Fe Fe Fe Fe Ni Fe Fe F F F F F F O F F F F O F F F, ×4, 11.41, +1.6
F Ni Fe Fe Fe Ni Ni Ni Fe Fe F F F F F F O F F F F O F F F F Ni Ni Fe Fe Fe Fe Ni Ni Fe F F F F F F O F F F F O F F F, P-1, ×2, 11.38, +1.6
F Ni Fe Fe Fe Fe Ni Ni Fe Fe F F F F F F O F F F F O F F F F Ni Ni Fe Fe Fe Fe Ni Ni Ni F F F F F F O F F F F O F F F, ×4, 11.39, +1.8
F Ni Fe Ni Fe Ni Fe Ni Fe Fe F F F F F F O F F F F O F F F F Ni Fe Fe Fe Fe Ni Ni Ni Fe F F F F F F O F F F F O F F F, ×4, 11.40, +1.7
F Ni Fe Ni Fe Fe Ni Ni Fe Fe F F F F F F O F F F F O F F F F Ni Fe Fe Fe Ni Fe Ni Ni Fe F F F F F F O F F F F O F F F, ×4, 11.40, +1.7
F Ni Fe Ni Fe Fe Fe Ni Fe Fe F F F F F F O F F F F O F F F F Ni Ni Fe Fe Fe Ni Ni Ni Fe F F F F F F O F F F F O F F F, ×4, 11.39, +1.8
F Ni Ni Fe Fe Ni Fe Ni Ni Fe F F F F F F O F F F F O F F F F Ni Ni Fe Fe Fe Fe Ni Fe Fe F F F F F F O F F F F O F F F, ×4, 11.40, +0.8
F Ni Fe Fe Ni Fe Fe Ni Ni Fe F F F F F F O F F F F O F F F F Ni Fe Ni Fe Ni Fe Ni Fe Fe F F F F F F O F F F F O F F F, P-1, ×2, 11.41, +1.7
F Ni Fe Fe Fe Ni Ni Ni Ni Fe F F F F F F O F F F F O F F F F Ni Ni Fe Fe Fe Fe Ni Fe Fe F F F F F F O F F F F O F F F, ×4, 11.39, +1.6
F Ni Fe Fe Fe Fe Fe Ni Ni Ni F F F F F F O F F F F O F F F F Ni Ni Fe Fe Ni Fe Ni Fe Fe F F F F F F O F F F F O F F F, ×4, 11.40, +1.7
F Ni Fe Fe Fe Fe Ni Ni Fe Ni F F F F F F O F F F F O F F F F Ni Fe Fe Fe Fe Ni Ni Fe Ni F F F F F F O F F F F O F F F, Cm, ×2, 11.40, +1.8
F Ni Ni Fe Ni Fe Fe Ni Fe Fe F F F F F F O F F F F O F F F F Ni Ni Fe Fe Ni Fe Ni Fe Fe F F F F F F O F F F F O F F F, ×4, 11.40, +1.0
F Ni Ni Fe Fe Fe Fe Ni Fe Fe F F F F F F O F F F F O F F F F Ni Ni Fe Ni Fe Fe Ni Ni Fe F F F F F F O F F F F O F F F, ×4, 11.40, +1.2

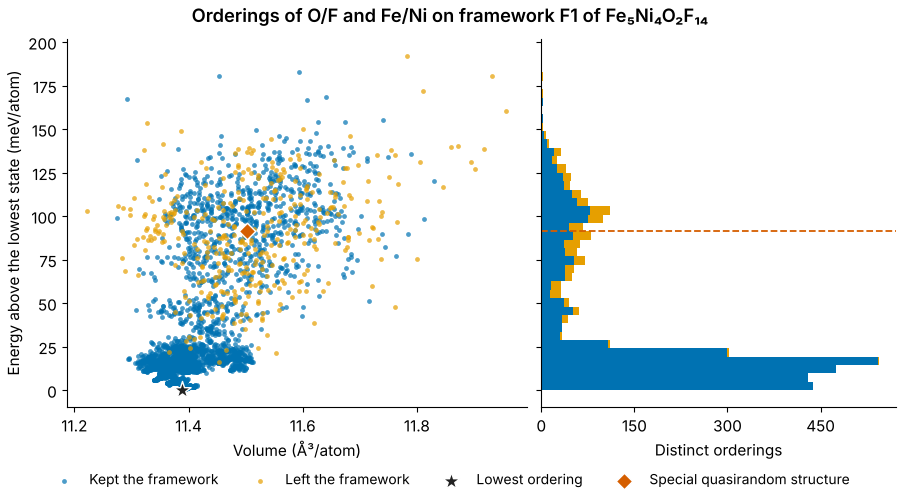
A sample of 3,592 orderings of O/F and Fe/Ni in the 50-atom cell of framework F1, weighted towards low energies, lies from 0.0 to +192.1 meV/atom once relaxed. The special quasirandom structure lies at +91.6. In 370 the atoms left the framework.
